# Growing a film: the amorphous limit and substrates: LiSn2Pd2Cl9, polymorph S1

The nominal charges in LiSn2Pd2Cl9 are Li +1, Sn +2, Pd +2 and Cl -1.

Five copies of S1, of 98 atoms each, were melted in the learned potential at 2000 K, which is superheated and no melting point, and held there for 8 ps. Each liquid was relaxed as it stood, and also cooled from 1500 to 400 K at 34.4 K/ps and then relaxed.

To melt it, the crystal was expanded and heated in steps. The slowest element's mean square displacement in each step, as the median of the five, and then in each held liquid over its second half:
```
1200 K  1.21 Å²
1600 K  3.28 Å²
2000 K  9.33 Å²
in the liquids: 18.0 20.3 22.5 25.6 23.2 Å²
```

Energies in meV/atom at 0 K. Strongest Bragg peak (S1 has 0.73; above 0.5 not counted as a glass). Share of the nominal anions bonded to another one.
```
melt  quench   E - E(S1)  V/V(S1)  Bragg peak  paired anions
   1  at once      +96.6     1.06        0.15           0.00
   2  at once      +86.1     1.05        0.16           0.00
   3  at once     +115.4     1.08        0.14           0.00
   4  at once      +94.0     1.01        0.19           0.00
   5  at once     +102.1     1.03        0.18           0.00
   1  cooled       +60.2     1.07        0.12           0.00
   2  cooled       +64.4     1.05        0.15           0.00
   3  cooled       +66.2     1.07        0.23           0.00
   4  cooled       +70.8     1.17        0.18           0.00
   5  cooled       +71.1     1.06        0.13           0.00
at once: 5 glasses, lowest +86.1, mean +98.8, standard deviation 10.9
cooled: 5 glasses, lowest +60.2, mean +66.5, standard deviation 4.6
```

The samples are small and were cooled in picoseconds, so a real amorphous film would lie lower, and the limit is an upper bound. The standard deviation is between melts, and leaves out the error of the potential. Only lattices were compared, with nothing calculated of the interface or of reactions at it. Matches in large cells often arise by chance.

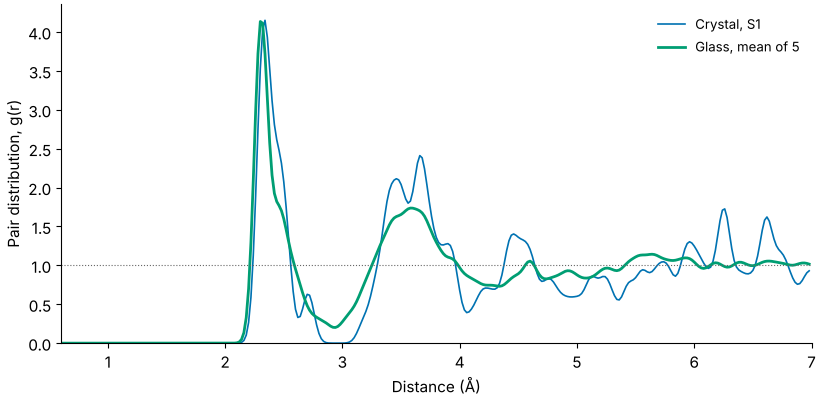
The pair distribution of all atoms in S1 and in the cooled glasses, broadened by 0.05 Å.

Each close polymorph's matches follow. Planes are indexed in the conventional cell on the first line, and a positive strain stretches the film.

```
S1: P1, a b c 6.299 6.609 9.771, angles 79.4 72.0 73.2, from DFT
substrate  face        film plane  cells, film:substrate  area (Å²)  film's strains (%)
KCl        (0 0 1)     (0 1 0)                       1:3       58.2  +0.82 -1.34
BaF2       (0 0 1)     (0 1 0)                       1:3       57.0  -0.23 -2.36
Au         (1 1 1)     (0 0 1)                      2:11       80.2  +0.91 -0.27
MgO        (0 0 1)     (0 0 1)                       2:9       78.9  +0.97 -1.97
LiF        (0 0 1)     (0 1 0)                      2:15      118.6  +1.76 -0.42
substrates that match: 5 of 29
```

```
S3: P1, a b c 6.402 6.510 18.490, angles 86.8 89.3 75.4, from DFT
substrate  face        film plane  cells, film:substrate  area (Å²)  film's strains (%)
MgF2       (1 1 0)     (0 1 0)                       1:6      118.1  +1.63 -1.79
LiF        (0 0 1)     (0 1 0)                      1:15      118.6  +2.13 -1.86
KCl        (0 0 1)     (0 1 0)                       1:6      116.5  +1.19 -2.77
substrates that match: 3 of 29
```

```
S2: P1, a b c 9.751 12.511 13.338, angles 73.8 80.2 72.0, from DFT
substrate  face        film plane  cells, film:substrate  area (Å²)  film's strains (%)
KCl        (0 0 1)     (0 0 1)                       1:6      116.5  +1.04 -0.68
BaF2       (0 0 1)     (0 0 1)                       1:6      114.1  -0.01 -1.71
substrates that match: 2 of 29
```

```
S4: P1, a b c 6.357 6.634 27.814, angles 83.3 84.4 72.7, from DFT
substrate  face        film plane  cells, film:substrate  area (Å²)  film's strains (%)
Au         (1 1 1)     (0 0 1)                      2:11       80.2  +0.21 -0.64
MgO        (0 0 1)     (0 0 1)                       2:9       78.9  +0.13 -2.19
substrates that match: 2 of 29
```

```
S6: P1, a b c 6.333 6.607 28.074, angles 83.9 84.0 73.1, from DFT
substrate  face        film plane  cells, film:substrate  area (Å²)  film's strains (%)
Au         (1 1 1)     (0 0 1)                      2:11       80.2  +0.74 -0.58
MgO        (0 0 1)     (0 0 1)                       2:9       78.9  +0.75 -2.23
substrates that match: 2 of 29
```

```
S10: P1, a b c 6.654 9.727 12.661, angles 72.1 75.1 82.0, from DFT
substrate  face        film plane  cells, film:substrate  area (Å²)  film's strains (%)
Cu         (1 1 1)     (0 1 1)                      1:16       87.8  +0.11 -0.52
KCl        (0 0 1)     (1 0 0)                       1:6      116.5  +1.27 -1.90
BaF2       (0 0 1)     (1 0 0)                       1:6      114.1  +0.22 -2.92
substrates that match: 3 of 29
```

```
S7: P1, a b c 6.256 6.660 18.539, angles 93.9 91.1 105.8, from DFT
substrate  face        film plane  cells, film:substrate  area (Å²)  film's strains (%)
Au         (1 1 1)     (0 0 1)                      2:11       80.2  +1.71 -1.69
KCl        (0 0 1)     (0 1 0)                       1:6      116.5  +1.33 -0.88
BaF2       (0 0 1)     (0 1 0)                       1:6      114.1  +0.28 -1.91
LiF        (0 0 1)     (0 1 0)                      1:15      118.6  +2.27 +0.04
AlN        (0 0 0 1)   (0 1 -1)                     1:14      116.6  +0.28 -2.89
substrates that match: 5 of 29
```

```
S5: P1, a b c 6.265 6.598 28.477, angles 93.2 96.0 104.6, from DFT
substrate  face        film plane  cells, film:substrate  area (Å²)  film's strains (%)
Au         (1 1 1)     (0 0 1)                      2:11       80.2  +2.77 -2.47
substrates that match: 1 of 29
```

```
S8: P1, a b c 6.259 9.744 13.093, angles 90.8 101.2 107.9, from DFT
substrate  face        film plane  cells, film:substrate  area (Å²)  film's strains (%)
KCl        (0 0 1)     (0 0 1)                       1:3       58.2  +1.12 -0.78
BaF2       (0 0 1)     (0 0 1)                       1:3       57.0  +0.08 -1.81
LiF        (0 0 1)     (0 1 -1)                     1:12       94.9  +1.67 -2.12
AlN        (0 0 0 1)   (0 1 1)                      1:12      100.0  +0.08 -2.82
substrates that match: 4 of 29
```

Those substrates' conventional cells, in Å, as relaxed in r²SCAN+rVV10:
```
KCl      Fm-3m     6.230 6.230 6.230
BaF2     Fm-3m     6.166 6.166 6.166
Au       Fm-3m     4.103 4.103 4.103
MgO      Fm-3m     4.187 4.187 4.187
LiF      Fm-3m     3.977 3.977 3.977
MgF2     P4_2/mnm  4.595 4.595 3.030
Cu       Fm-3m     3.561 3.561 3.561
AlN      P6_3mc    3.101 3.101 4.969
```
